# The orderings of Y3Ga5B8O24 on framework F2

The nominal charges in Y3Ga5B8O24 are Y +3, Ga +3, B +3 and O -2. This lists ways in which its elements can be arranged on one framework, each relaxed, atoms and cell together. These energies come from a learned interatomic potential, not from DFT, and are for static structures at zero pressure.

Framework F2 was taken from state S6. In its cell of 40 atoms, Ga and Y share sites, which gives 56 arrangements. With the shared sites taken as alike it has space group C2, and 2 symmetry operations map the cell on itself. Symmetry leaves 34 distinct ones, and all were relaxed. In 2 the atoms left the framework as they relaxed.

The mean cell, in Å and degrees: a 7.507, b 7.541, c 7.547, α 78.1, β 101.9, γ 101.8
Its other atoms, in fractional coordinates:
B 0.208 0.745 0.207
B 0.707 0.256 0.705
B 0.291 0.291 0.753
B 0.794 0.797 0.246
B 0.752 0.745 0.751
B 0.248 0.252 0.252
B 0.749 0.200 0.289
B 0.251 0.713 0.797
O 0.108 0.255 0.107
O 0.612 0.741 0.607
O 0.712 0.399 0.566
O 0.888 0.891 0.752
O 0.661 0.651 0.252
O 0.146 0.159 0.746
O 0.298 0.433 0.615
O 0.782 0.931 0.097
O 0.348 0.748 0.346
O 0.247 0.108 0.391
O 0.403 0.718 0.926
O 0.888 0.192 0.429
O 0.573 0.110 0.705
O 0.074 0.594 0.213
O 0.392 0.394 0.256
O 0.205 0.889 0.070
O 0.108 0.578 0.806
O 0.595 0.071 0.279
O 0.757 0.342 0.155
O 0.247 0.847 0.652
O 0.753 0.604 0.893
O 0.843 0.257 0.846
O 0.935 0.799 0.389
O 0.424 0.277 0.904
The shared sites:
1 0.504 0.543 0.454
2 0.040 0.997 0.545
3 0.996 0.046 0.959
4 0.538 0.501 0.034
5 0.962 0.463 0.000
6 0.505 0.012 0.006
7 0.463 0.960 0.502
8 0.993 0.505 0.485

Each line gives the elements on the shared sites in that order, the space group before relaxing if it isn't P1, the number of arrangements that symmetry makes the same as this one, the relaxed volume in Å³/atom, and the energy in meV per atom above the lowest state of Y3Ga5B8O24 that the search found. 

Ga Y Ga Ga Ga Ga Y Y, ×2, 9.94, +59.3
Ga Y Ga Ga Ga Y Ga Y, C2, ×1, 9.90, +15.6
Y Y Ga Ga Y Ga Ga Ga, C2, ×1, 9.61, +45.1
Ga Ga Y Ga Ga Y Y Ga, C2, ×1, 10.32, +78.3
Ga Y Y Ga Y Ga Ga Ga, ×2, 10.15, +61.1
Ga Ga Ga Ga Y Ga Y Y, ×2, 9.81, +69.1
Ga Y Ga Y Ga Ga Ga Y, C2, ×1, 9.81, +69.1
Ga Ga Y Y Ga Ga Y Ga, C2, ×1, 10.44, +77.2, left the framework
Ga Ga Ga Y Y Ga Ga Y, ×2, 9.94, +59.3
Ga Y Ga Y Ga Ga Y Ga, ×2, 10.44, +106.1, left the framework
Ga Ga Ga Y Y Y Ga Ga, ×2, 10.11, +58.3
Ga Y Ga Y Ga Y Ga Ga, C2, ×1, 10.02, +65.3
Ga Ga Ga Y Y Ga Y Ga, ×2, 10.15, +109.5
Ga Ga Ga Ga Y Y Y Ga, ×2, 10.02, +65.3
Ga Ga Y Ga Ga Ga Y Y, C2, ×1, 9.99, +49.7
Y Ga Ga Ga Ga Y Ga Y, ×2, 9.90, +15.6
Ga Y Ga Ga Ga Y Y Ga, ×2, 10.11, +58.3
Y Ga Ga Y Y Ga Ga Ga, C2, ×1, 10.17, +95.5
Ga Ga Ga Y Ga Y Ga Y, C2, ×1, 9.90, +15.6
Ga Ga Y Y Y Ga Ga Ga, ×2, 10.14, +61.1
Ga Ga Ga Y Ga Ga Y Y, ×2, 9.98, +49.7
Ga Y Ga Ga Y Ga Ga Y, ×2, 10.12, +52.5
Ga Ga Y Ga Y Ga Y Ga, ×2, 10.27, +60.5
Y Ga Ga Ga Y Ga Y Ga, ×2, 10.18, +109.5
Ga Ga Ga Ga Ga Y Y Y, ×2, 9.90, +15.6
Ga Ga Y Ga Y Y Ga Ga, ×2, 9.94, +59.3
Ga Y Y Ga Ga Ga Y Ga, C2, ×1, 10.70, +97.5
Y Ga Ga Ga Y Y Ga Ga, C2, ×1, 9.98, +49.7
Y Ga Ga Ga Y Ga Ga Y, C2, ×1, 10.02, +58.1
Ga Ga Y Ga Y Ga Ga Y, ×2, 10.11, +58.3
Ga Y Ga Ga Y Ga Y Ga, ×2, 10.24, +107.6
Ga Y Ga Ga Y Y Ga Ga, ×2, 9.98, +49.7
Ga Y Ga Y Y Ga Ga Ga, ×2, 10.26, +60.6
Ga Ga Ga Y Ga Y Y Ga, ×2, 10.20, +53.8

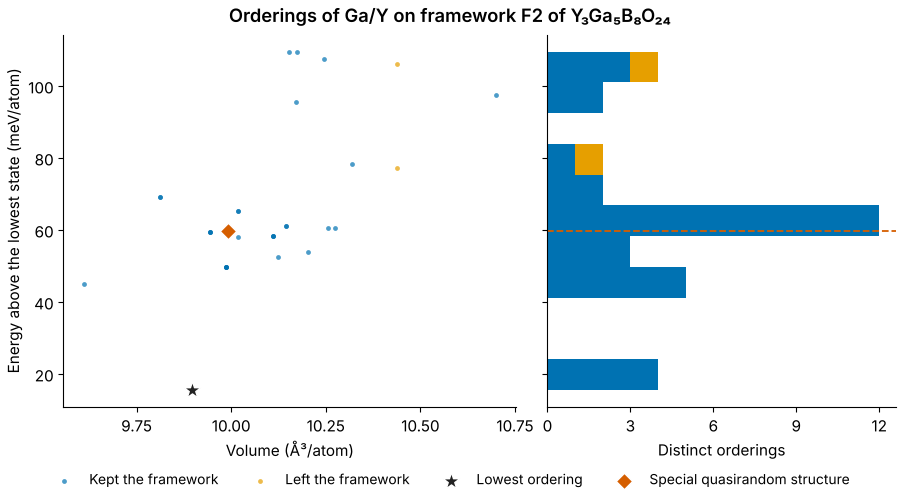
The 34 distinct orderings of Ga/Y in the 40-atom cell of framework F2 lie from +15.6 to +109.5 meV/atom once relaxed. The special quasirandom structure lies at +59.7. The mean over all arrangements is +62.8. In 2 the atoms left the framework.
